# The statistical mechanics of NiH2BrN

The nominal charges in NiH2BrN are Ni +2, H +1, Br -1 and N -3. This works out the orderings within each of its polymorphs, which polymorph is lowest at each temperature, and whether it would split into other compounds. These energies come from a learned interatomic potential, not from DFT, and are for static structures at zero pressure. Heights are in meV per atom above the lowest state that the search found. A structure is given by its space group, its conventional cell in Å and degrees, and one atom of each site, with its Wyckoff position and fractional coordinates. Wave vectors and meshes refer to the primitive cell that was calculated, which isn't always the one printed. An atom's neighbours are those within 1.2 times the distance of its nearest, with each distance scaled by the two atoms' covalent radii, and any within the sum of those radii.

## Exchanges

The energy in eV to exchange two atoms and relax, from the cheapest to the dearest exchange tried:
In S1, in a cell of 60 atoms: H with Ni, 1.35 to 3.08; N with Br, 6.17 to 7.22.
In S2, in a cell of 40 atoms: H with Ni, 1.00 to 3.39; N with Br, 3.50 to 6.71.
In S3, in a cell of 40 atoms: H with Ni, 1.37 to 3.52; N with Br, 3.99 to 7.82.
In S4, in a cell of 40 atoms: H with Ni, 0.87 to 3.19; N with Br, 3.32 to 6.60.
In S5, in a cell of 40 atoms: H with Ni, 1.35 to 3.09; N with Br, 4.00 to 7.82.
In S6, in a cell of 60 atoms: H with Ni, 0.49 to 3.85; N with Br, 3.99 to 8.62.
In S8, in a cell of 40 atoms: H with Ni, 1.08 to 1.93; N with Br, 4.30 to 7.67.
In S9, in a cell of 40 atoms: H with Ni, 1.48 to 3.37; N with Br, 4.27 to 6.94.
In S10, in a cell of 60 atoms: H with Ni, 1.56 to 3.38; N with Br, 5.35 to 6.93.
In S11, in a cell of 60 atoms: H with Ni, 0.84 to 3.15; N with Br, 3.66 to 6.85.
In S12, in a cell of 60 atoms: H with Ni, 1.08 to 2.94; N with Br, 6.23 to 7.18.
In S13, in a cell of 60 atoms: H with Ni, 1.23 to 2.80; N with Br, 3.41 to 7.02.

## Competing phases

57 phases of these elements were relaxed in the same potential. They are known or predicted structures, some with an element swapped. The lowest mixture of them with the composition NiH2BrN, by shares of the atoms, with formation energies in eV per atom:
0.1000 of NiBr2 (P-3m1), -0.7167
0.7333 of NiH6Br2N2 (C2/m), -0.5137
0.1000 of Ni (Fm-3m), 0.0000
0.0667 of N2 (Pa-3), 0.0000
The mixture's formation energy is -0.4484 and that of the lowest state of NiH2BrN is -0.3357 eV per atom, so the crystal lies 112.7 meV/atom above the mixture at 0 K, without zero-point energy. At 0 K in this potential, NiH2BrN is unstable against decomposition into NiBr2, NiH6Br2N2, Ni and N2. A competing phase that the list lacks would raise that height.

Other phases, with the space group that each started in, its formation energy in eV per atom and its height in meV per atom above that mixture's plane:
N2 (P42/mnm) 0.000, 0
NiBr2 (R-3m) -0.715, +1
N2 (R-3c) 0.002, +2
NiBr2 (Fd-3m) -0.714, +3
H4BrN (P-43m) -0.550, +18
H4BrN (P4/nmm) -0.549, +19
Ni (P63/mmc) 0.021, +21
Ni3N (P6322) 0.026, +26
Ni3N (P312) 0.029, +29
H7BrN2 (Pbcn) -0.443, +72
Ni (Im-3m) 0.082, +82
Ni13H2 (P-1) 0.020, +97
Ni4H (P-3m1) 0.021, +138
H3N (P213) -0.287, +150
H3N (P212121) -0.284, +153
H5Br2N (Imm2) -0.472, +161
Ni3H (P63/mmc) 0.019, +165
Ni2H (R-3m) 0.007, +201
Ni2H (P-3m1) 0.007, +201
Ni8H5 (C2/m) 0.003, +227
H4Br2N (Fmm2) -0.405, +235
Ni3H2 (R-3c) 0.003, +236
Ni4H3 (R-3m) -0.008, +242
Ni5H4 (I4/m) -0.010, +249
Ni6H5 (C2/m) -0.014, +252
NiH (Fm-3m) -0.022, +270
H4Br3N (Pnma) -0.423, +272
Ni15H16 (Im-3m) -0.010, +291
NiH (P63mc) 0.008, +300
H4Br3N (Pmmn) -0.369, +325
Ni5H6 (C2/m) 0.013, +331
H5Br4N (P1) -0.378, +344
Ni3H4 (Pm-3m) 0.020, +353
NiBr3 (R-3) -0.418, +388
NiH2 (Cmce) 0.078, +467
HBr (Cmc21) -0.283, +546
HBr (Pnma) -0.283, +546
HBr (C2/c) -0.282, +547
H2Br (C2) -0.171, +576
H5Br (Cmc21) -0.083, +582
H2 (Cmce) 0.000, +583
H2 (I4/mmm) 0.001, +584
H2 (P63/mmc) 0.003, +586
H2 (I4/mmm) 0.003, +587
HBr3 (P-1) -0.139, +813
Br2 (Cmce) 0.000, +1075
Br2 (Fddd) 0.056, +1130
Br2 (Immm) 0.234, +1309
Br2 (Pm-3m) 0.758, +1833

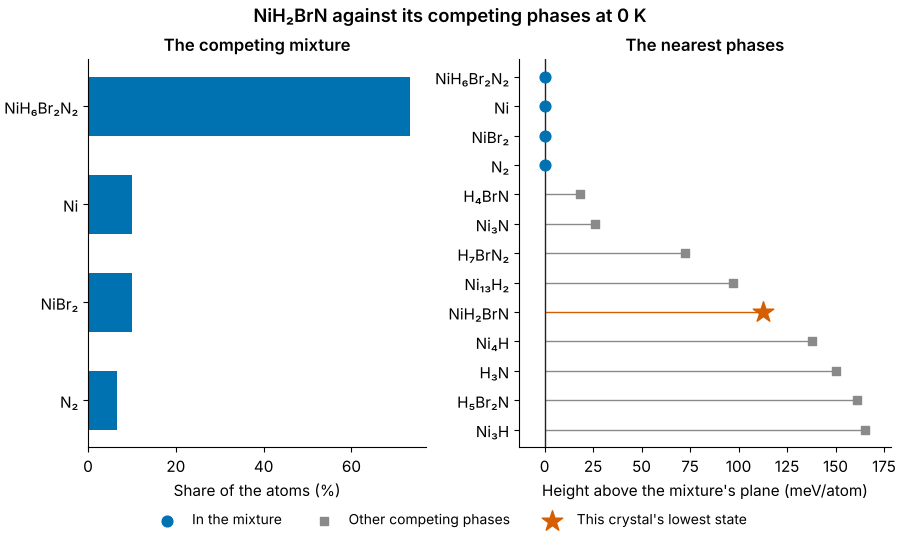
At 0 K the lowest state of NiH2BrN lies 112.7 meV/atom above the lowest mixture of the competing phases that were tried, which by shares of the atoms is 73% NiH6Br2N2, 10% Ni, 10% NiBr2 and 6.7% N2. On the right, the lowest form of each nearby phase is set against a plane through the mixture's energies.

## The polymorphs against temperature

A polymorph is one ordered structure, or one framework with all its orderings, and states of nearly the same structure count as one. Its free energy is its static energy, with the free energy of its own orderings if it has any, plus harmonic vibrations, which for a framework are interpolated between those of up to three orderings. The symmetry copies of a framework's lowest ordering don't count as entropy in it. Polymorphs don't mix: at each temperature the crystal takes the one of lowest free energy. The harmonic estimate flatters floppy frameworks, above all when hot, and knows nothing of melting. Orderings are worked out for only a few frameworks at most, so any other polymorph has no entropy of mixing, and its free energy is an upper bound.

The polymorphs in order of free energy at 300 K, with the space group (at a tolerance of its own, so it can differ from the other tables') and the volume in Å³/atom of the lowest state, and the energy in meV per atom above the products: static, and then the free energy at 100, 300, 600 and 900 K:
S4, P-1, 12.75: +113.7; +118.0, +133.3, +176.5, +314.0
S8, P1, 12.82: +114.5; +118.9, +134.4, +177.9, +315.7
S10, P-1, 12.84: +114.9; +119.2, +134.6, +177.9, +315.6
S3, P1, 12.72: +113.6; +118.9, +134.9, +179.3, +318.1
S11, P-1, 12.94: +115.3; +119.6, +135.2, +178.8, +316.7
S5, P1, 12.69: +114.0; +119.2, +135.3, +179.8, +318.8
S1, C2, 12.66: +112.7; +119.0, +135.7, +181.4, +321.7
S6, P1, 12.68: +114.1; +119.6, +135.9, +180.7, +320.0
S2, P1, 12.56: +113.1; +119.3, +135.9, +181.5, +321.7
S9, P1, 12.71: +114.6; +119.9, +135.9, +180.4, +319.3
S12, P1, 12.71: +121.6; +126.6, +141.8, +184.7, +322.1
S43, Imma, 12.51: +127.6; +129.3, +142.1, +180.4, +312.9 (soft modes, so its free energy is rough)
S53, I4/mmm, 12.42: +128.9; +130.7, +142.6, +179.8, +311.2 (soft modes, so its free energy is rough)
S17, P1, 12.64: +123.6; +127.6, +142.9, +186.0, +323.3
S87, Pmma, 12.79: +131.7; +132.7, +144.3, +180.8, +311.3 (soft modes, so its free energy is rough)
S14, P2/c, 13.59: +123.5; +130.3, +144.8, +187.8, +325.5
S18, C2/c, 13.81: +123.6; +130.6, +145.0, +187.8, +325.3 (its lowest state is S15)
S70, Pnnm, 12.46: +130.4; +132.6, +145.3, +183.6, +316.1 (soft modes, so its free energy is rough)
S94, C2/m, 12.44: +132.2; +134.1, +146.2, +183.7, +315.4 (soft modes, so its free energy is rough)
S19, Pnma, 13.32: +123.9; +131.4, +146.2, +189.8, +328.1
S142, C2221, 12.45: +134.2; +135.9, +146.9, +182.7, +312.8 (soft modes, so its free energy is rough)
S109, Pnma, 12.63: +132.7; +134.5, +146.9, +184.9, +317.1 (soft modes, so its free energy is rough)
S223, C2/c, 12.70: +138.8; +140.1, +150.4, +185.3, +314.5 (soft modes, so its free energy is rough)
S445, P1, 12.54: +147.8; +148.9, +158.8, +191.6, +318.6 (soft modes, so its free energy is rough)

Would NiH2BrN split into other compounds? At each temperature in K, its lowest polymorph, that polymorph's free energy in meV per atom above the products', so that it splits where this is positive, and the reaction:
0 (static): S1, +112.7; 6 NiH2BrN → NiBr2 + 2 NiH6Br2N2 + 3 Ni + 2 N (as solid N2)
100: S4, +118.0; 6 NiH2BrN → NiBr2 + 2 NiH6Br2N2 + 3 Ni + N2 (gas)
200: S4, +125.2; 6 NiH2BrN → NiBr2 + 2 NiH6Br2N2 + 3 Ni + N2 (gas)
300: S4, +133.3; 6 NiH2BrN → NiBr2 + 2 NiH6Br2N2 + 3 Ni + N2 (gas)
450: S4, +146.0; 6 NiH2BrN → NiBr2 + 2 NiH6Br2N2 + 3 Ni + N2 (gas)
600: S4, +176.5; 2 NiH2BrN → NiBr2 + Ni + 2 H2 (gas) + N2 (gas)
750: S4, +239.8; 2 NiH2BrN → NiBr2 + Ni + 2 H2 (gas) + N2 (gas)
900: S53, +311.2; 2 NiH2BrN → 2 Ni + 2 HBr (gas) + H2 (gas) + N2 (gas)

In this potential, at 100, 200, 300 and 450 K NiH2BrN is unstable, and would split into Ni, NiBr2, NiH6Br2N2 and N2 gas; at 600 and 750 K it is unstable, and would split into Ni, NiBr2, H2 gas and N2 gas; at 900 K it is unstable, and would split into Ni, H2 gas, HBr gas and N2 gas. The products are the lowest mixture of the competing phases at each temperature, as ordered harmonic solids or ideal gases at 1 bar. There are no liquids, so a temperature at which a gas appears is rough. They form no solid solutions, which flatters a hot crystal. Nothing here says how fast it would split. Among the products at 0 K, NiBr2 came from a known structure with an element swapped. N2 had over 1% of imaginary modes in a small supercell, which were counted as real, so the products' free energy is rough. At 300 K, the form of NiH6Br2N2 that is used had over 1% of imaginary modes in a small supercell, so the products' free energy is rough.

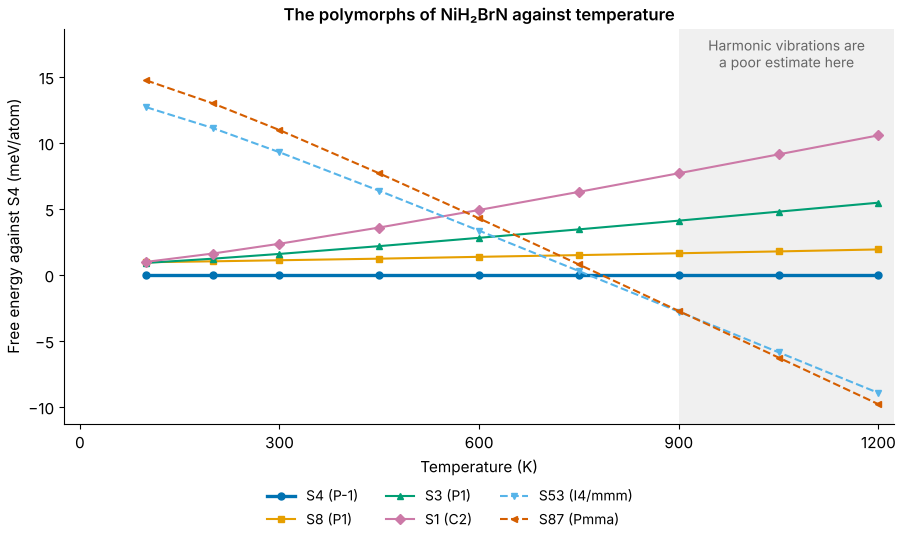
The free energies of the 6 polymorphs that come nearest to the lowest at some temperature up to 900 K, each with harmonic vibrations and any orderings of its own. The lowest is S4 from 100 to 750 K and S53 at 900 K. The next is S8 at 300 K, 1.1 meV/atom higher, and S87 at 900 K, 0.1 meV/atom higher. Dashed lines are rough: S53 and S87 owe much to soft modes, where the harmonic estimate is poor.

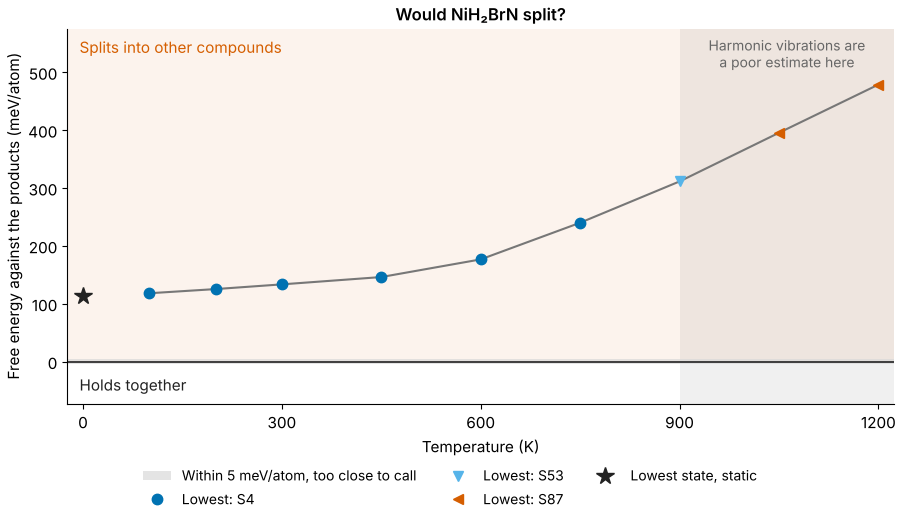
The free energy of the lowest polymorph against the lowest products at each temperature, in the learned potential with harmonic vibrations on both sides. It lies at +133.3 meV/atom at 300 K and +311.2 at 900 K. S53 owes much to soft modes, where the harmonic estimate is poor. The products are Ni, NiBr2, NiH6Br2N2 and N2 gas at 300 K, and Ni, H2 gas, HBr gas and N2 gas at 900 K. They form no solid solutions, and nothing is allowed to melt.
